# Powder patterns and thermal motion: TbNd2Zr3, polymorph F1

DFT here is VASP in r²SCAN+rVV10.

TbNd2Zr3 is treated as an alloy, with no charges.

The phonons here are calculated in the learned interatomic potential that was used for the structure search.

A powder pattern is how a laboratory would recognise the phase. The lines' places follow from the cell by Bragg's law, λ = 2d sin θ, and their strengths from the structure factor F = Σ f·exp(−2π² g·U·g)·exp(2πi g·r), summed over the atoms. Here g is the reciprocal vector of length 1/d, r an atom's place, U its tensor of mean square displacements, and f its scattering strength. For X-rays f starts at the atomic number and falls with sin θ/λ, and for neutrons it's a fixed length, which doesn't grow with the atomic number. Both come from standard tables for neutral, natural atoms. The wavelength is set to λ = 1.5406 Å (copper Kα₁) throughout.

Polymorph F1's values are those of ordering F1-1 (Pbcm, 24 atoms) alone. It stands for 99% of the weight at 300 K, which is its own and that of any other orderings that weren't calculated and are assigned to it. It is periodic, so disorder among the sites isn't included.

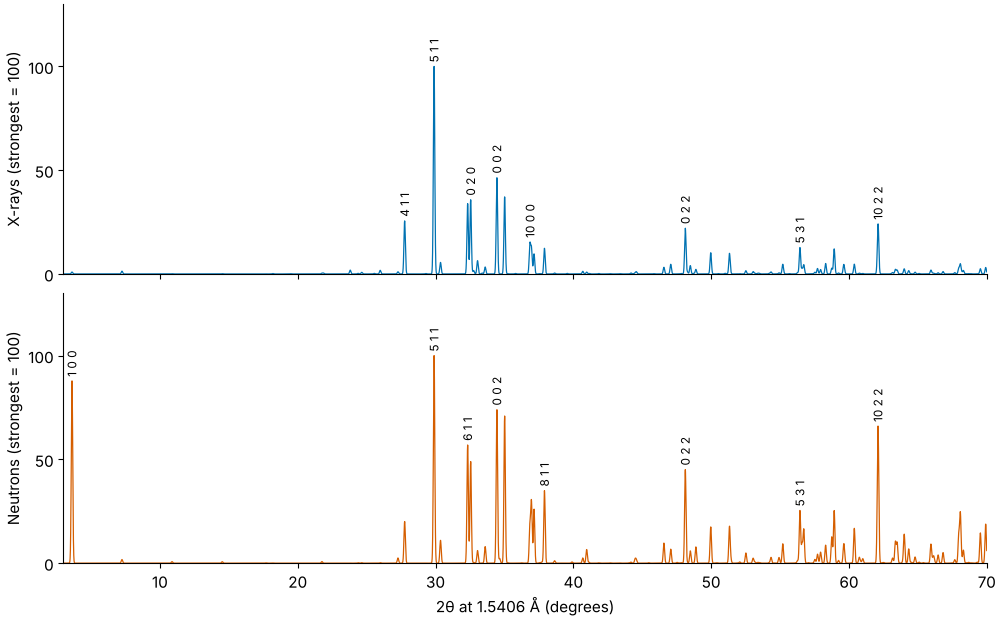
The calculated powder pattern of F1, for X-rays (top) and neutrons (bottom). Lines are given a full width of 0.12°, and some strong peaks are labelled, in the conventional cell of F1, by the reflection that adds the most at their top.

## Polymorph F1

DFT's static cell, in Pbcm, has a = 24.144, b = 5.503 and c = 5.195 Å, with α = 90.0°, β = 90.0° and γ = 90.0°. The thermal strain comes from the learned potential's phonons in twelve strained cells. To first order it is the elastic compliance times Σ E·γ/V, where E is a mode's energy with its zero-point part, γ its Grüneisen tensor and V the volume. At 300 K that gives 0.96%, −0.11% and 0.15% along a, b and c. The cell then has a = 24.375, b = 5.497 and c = 5.202 Å, with α = 90.0°, β = 90.0° and γ = 90.0°, which is 1.0% larger in volume. The fractional coordinates are left as DFT's.

### Thermal motion

An atom of mass m has U = Σ E·e·e*/(m·ω²), averaged over the mesh's wave vectors and summed over the branches, where E is a mode's energy with its zero-point part and e the atom's part of its eigenvector. These come from the learned potential's harmonic phonons, on a mesh of 14×14×4. A finite mesh misses a little of the longest waves' motion. At 300 K the distinct sites have the following, in Å², with B = 8π²U for the mean.

| Element and Wyckoff letter | x | y | z | Least U | Middle | Greatest | Mean U | B |
| --- | --- | --- | --- | --- | --- | --- | --- | --- |
| Zr d | 0.4666 | 0.9223 | 0.7500 | 0.0073 | 0.0075 | 0.0109 | 0.0086 | 0.68 |
| Zr d | 0.6636 | 0.4237 | 0.7500 | 0.0078 | 0.0084 | 0.0126 | 0.0096 | 0.76 |
| Zr d | 0.3991 | 0.4191 | 0.7500 | 0.0072 | 0.0075 | 0.0114 | 0.0087 | 0.69 |
| Nd d | 0.9476 | 0.4981 | 0.2500 | 0.0170 | 0.0172 | 0.0189 | 0.0177 | 1.40 |
| Nd d | 0.8472 | 0.0019 | 0.2500 | 0.0148 | 0.0170 | 0.0213 | 0.0177 | 1.40 |
| Tb d | 0.7436 | 0.5264 | 0.2500 | 0.0106 | 0.0133 | 0.0205 | 0.0148 | 1.17 |

| T (K) | Mean U of Zr | Mean U of Nd | Mean U of Tb |
| --- | --- | --- | --- |
| 0 | 0.0016 | 0.0020 | 0.0017 |
| 100 | 0.0034 | 0.0062 | 0.0051 |
| 200 | 0.0061 | 0.0119 | 0.0099 |
| 300 | 0.0089 | 0.0177 | 0.0148 |
| 400 | 0.0118 | 0.0236 | 0.0196 |
| 600 | 0.0177 | 0.0353 | 0.0294 |
| 900 | 0.0265 | 0.0529 | 0.0441 |

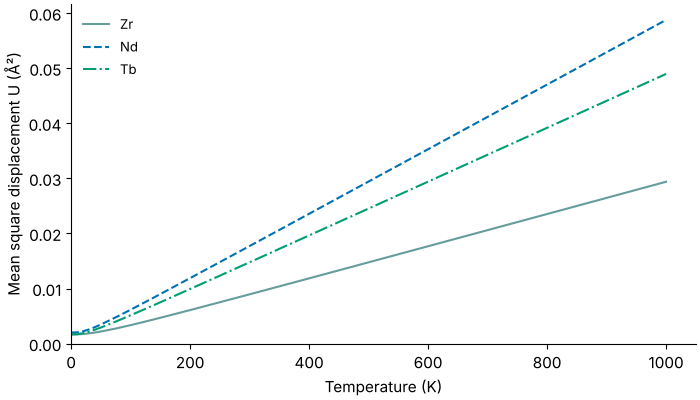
The harmonic mean square displacement along one direction in F1, averaged over directions and over each element's atoms. What remains at 0 K is zero-point motion.

### The strongest X-ray line, worked through

For 5 1 1, d = 2.9865 Å, so 2θ = 29.89° and sin θ/λ = 0.1674 per Å. Each element's sum is over its atoms in the calculated cell of 24, and holds their phases and thermal factors.

| Element | f (electrons) | Sum, real part | Imaginary part |
| --- | --- | --- | --- |
| Zr | 32.87 | 0.062 | 0.000 |
| Nd | 50.85 | 7.666 | 0.000 |
| Tb | 56.18 | 3.744 | 0.000 |

Adding f times each sum gives |F| = 602.1 electrons. The line's strength is |F|² times the number of equivalent reflections, 8, times the Lorentz and polarisation factor (1 + cos²2θ)/(sin²θ·cos θ) = 27.3. Neutrons have the same form without the factor 1 + cos²2θ.

### Lines

From 2θ = 3.1° to 70°, 76 distinct reflections reach 1% of the strongest for X-rays or for neutrons. Reflections that overlap are listed apart.

| h k l | d (Å) | 2θ (°) | Equivalents | X-ray F (electrons) | X-ray strength (strongest = 100) | Neutron F (fm) | Neutron strength (strongest = 100) |
| --- | --- | --- | --- | --- | --- | --- | --- |
| 1 0 0 | 24.3751 | 3.62 | 2 | 13.5 | 0.9 | 20.3 | 87.9 |
| 2 0 0 | 12.1875 | 7.25 | 2 | 32.7 | 1.3 | 5.7 | 1.7 |
| 1 1 1 | 3.7340 | 23.81 | 8 | 64.3 | 1.8 | 1.5 | 0.0 |
| 3 1 1 | 3.4262 | 25.99 | 8 | 68.6 | 1.7 | 3.7 | 0.2 |
| 6 1 0 | 3.2672 | 27.27 | 4 | 78.8 | 1.0 | 17.8 | 2.5 |
| 4 1 1 | 3.2113 | 27.76 | 8 | 281.4 | 25.6 | 36.3 | 20.1 |
| 5 1 1 | 2.9865 | 29.89 | 8 | 602.1 | 100.0 | 87.0 | 100.0 |
| 7 1 0 | 2.9417 | 30.36 | 4 | 204.1 | 5.6 | 41.4 | 11.0 |
| 6 1 1 | 2.7668 | 32.33 | 8 | 381.2 | 33.9 | 70.7 | 56.9 |
| 0 2 0 | 2.7487 | 32.55 | 2 | 789.0 | 35.7 | 131.9 | 49.0 |
| 1 2 0 | 2.7314 | 32.76 | 4 | 121.0 | 1.7 | 7.9 | 0.3 |
| 9 0 0 | 2.7083 | 33.05 | 2 | 339.5 | 6.4 | 47.1 | 6.1 |
| 8 1 0 | 2.6649 | 33.60 | 4 | 176.7 | 3.3 | 38.8 | 8.0 |
| 0 0 2 | 2.6011 | 34.45 | 2 | 956.3 | 46.4 | 170.9 | 74.0 |
| 1 0 2 | 2.5864 | 34.65 | 4 | 9.3 | 0.0 | 21.1 | 2.2 |
| 7 1 1 | 2.5606 | 35.01 | 8 | 435.3 | 37.1 | 84.9 | 70.9 |
| 10 0 0 | 2.4375 | 36.84 | 2 | 567.5 | 14.1 | 87.5 | 17.2 |
| 0 2 1 | 2.4303 | 36.96 | 4 | 368.5 | 11.8 | 78.8 | 27.6 |
| 9 1 0 | 2.4295 | 36.97 | 4 | 65.6 | 0.4 | 17.9 | 1.4 |
| 1 2 1 | 2.4183 | 37.15 | 8 | 237.3 | 9.7 | 54.3 | 26.0 |
| 8 1 1 | 2.3718 | 37.90 | 8 | 274.1 | 12.4 | 64.1 | 35.0 |
| 3 2 1 | 2.3284 | 38.64 | 8 | 52.4 | 0.4 | 11.9 | 1.2 |
| 11 0 0 | 2.2159 | 40.68 | 2 | 189.8 | 1.3 | 36.5 | 2.5 |
| 9 1 1 | 2.2013 | 40.97 | 8 | 80.3 | 0.9 | 29.8 | 6.6 |
| 6 1 2 | 2.0350 | 44.49 | 8 | 67.5 | 0.5 | 17.5 | 2.0 |
| 12 0 0 | 2.0313 | 44.57 | 2 | 183.3 | 1.0 | 30.3 | 1.5 |
| 7 1 2 | 1.9486 | 46.57 | 8 | 176.0 | 3.2 | 40.4 | 9.7 |
| 9 2 0 | 1.9292 | 47.07 | 4 | 303.5 | 4.7 | 48.2 | 6.7 |
| 0 2 2 | 1.8893 | 48.12 | 4 | 675.9 | 22.0 | 127.0 | 45.1 |
| 9 0 2 | 1.8760 | 48.49 | 4 | 288.3 | 3.9 | 44.6 | 5.5 |
| 8 1 2 | 1.8614 | 48.89 | 8 | 153.7 | 2.2 | 37.9 | 7.8 |
| 10 2 0 | 1.8237 | 49.97 | 4 | 480.4 | 10.2 | 81.6 | 17.5 |
| 10 0 2 | 1.7786 | 51.33 | 4 | 487.6 | 9.9 | 83.6 | 17.6 |
| 9 1 2 | 1.7755 | 51.42 | 8 | 57.7 | 0.3 | 17.6 | 1.5 |
| 14 0 0 | 1.7411 | 52.52 | 2 | 281.1 | 1.6 | 63.7 | 4.9 |
| 11 2 0 | 1.7251 | 53.04 | 4 | 150.7 | 0.9 | 30.6 | 2.2 |
| 11 0 2 | 1.6868 | 54.34 | 4 | 163.0 | 1.0 | 34.9 | 2.8 |
| 6 3 0 | 1.6704 | 54.92 | 4 | 121.7 | 0.5 | 34.9 | 2.7 |
| 4 3 1 | 1.6628 | 55.20 | 8 | 255.7 | 4.6 | 45.6 | 9.3 |
| 12 2 0 | 1.6336 | 56.27 | 4 | 136.9 | 0.6 | 23.3 | 1.2 |
| 5 3 1 | 1.6290 | 56.44 | 8 | 435.5 | 12.7 | 76.6 | 25.3 |
| 15 0 0 | 1.6250 | 56.59 | 2 | 382.4 | 2.4 | 92.0 | 9.1 |
| 7 3 0 | 1.6216 | 56.72 | 4 | 358.3 | 4.3 | 86.9 | 16.2 |
| 12 0 2 | 1.6009 | 57.52 | 4 | 161.7 | 0.8 | 29.3 | 1.8 |
| 4 1 3 | 1.5960 | 57.72 | 8 | 203.0 | 2.6 | 32.2 | 4.3 |
| 6 3 1 | 1.5904 | 57.94 | 8 | 183.1 | 2.1 | 35.9 | 5.3 |
| 14 1 1 | 1.5813 | 58.30 | 8 | 284.4 | 5.0 | 46.0 | 8.7 |
| 8 3 0 | 1.5703 | 58.75 | 4 | 300.1 | 2.8 | 79.0 | 12.6 |
| 5 1 3 | 1.5661 | 58.93 | 8 | 445.5 | 12.1 | 79.2 | 25.3 |
| 12 2 1 | 1.5586 | 59.24 | 8 | 84.3 | 0.4 | 17.3 | 1.2 |
| 9 2 2 | 1.5495 | 59.62 | 8 | 264.0 | 4.1 | 45.8 | 8.3 |
| 7 3 1 | 1.5482 | 59.68 | 8 | 114.8 | 0.8 | 20.1 | 1.6 |
| 6 1 3 | 1.5317 | 60.38 | 8 | 285.9 | 4.7 | 65.7 | 16.8 |
| 16 0 0 | 1.5234 | 60.75 | 2 | 160.8 | 0.4 | 53.9 | 2.8 |
| 9 3 0 | 1.5177 | 61.00 | 4 | 94.6 | 0.3 | 33.6 | 2.2 |
| 7 1 3 | 1.4938 | 62.08 | 8 | 339.6 | 6.2 | 80.8 | 24.4 |
| 10 2 2 | 1.4933 | 62.11 | 8 | 421.4 | 9.6 | 77.9 | 22.6 |
| 15 1 1 | 1.4928 | 62.13 | 8 | 426.0 | 9.8 | 80.5 | 24.1 |
| 14 2 0 | 1.4708 | 63.16 | 4 | 160.2 | 0.7 | 36.7 | 2.4 |
| 0 2 3 | 1.4666 | 63.37 | 4 | 288.7 | 2.2 | 75.0 | 10.2 |
| 1 2 3 | 1.4640 | 63.50 | 8 | 186.6 | 1.8 | 51.9 | 9.7 |
| 8 1 3 | 1.4535 | 64.01 | 8 | 218.6 | 2.4 | 61.7 | 13.6 |
| 14 0 2 | 1.4469 | 64.33 | 4 | 253.0 | 1.6 | 62.3 | 6.9 |
| 11 2 2 | 1.4377 | 64.80 | 8 | 131.9 | 0.9 | 29.1 | 3.0 |
| 14 2 1 | 1.4154 | 65.95 | 8 | 197.5 | 1.9 | 51.7 | 9.1 |
| 16 1 1 | 1.4129 | 66.07 | 8 | 82.9 | 0.3 | 20.5 | 1.4 |
| 9 1 3 | 1.4114 | 66.15 | 8 | 63.6 | 0.2 | 28.5 | 2.8 |
| 6 3 2 | 1.4055 | 66.47 | 8 | 110.3 | 0.6 | 34.2 | 4.0 |
| 15 2 0 | 1.3988 | 66.83 | 4 | 222.7 | 1.1 | 54.8 | 5.0 |
| 12 2 2 | 1.3834 | 67.67 | 8 | 122.5 | 0.7 | 22.6 | 1.7 |
| 15 0 2 | 1.3782 | 67.96 | 4 | 344.7 | 2.6 | 89.7 | 13.2 |
| 7 3 2 | 1.3761 | 68.08 | 8 | 323.0 | 4.6 | 84.8 | 23.5 |
| 0 4 0 | 1.3744 | 68.18 | 2 | 261.6 | 0.8 | 39.3 | 1.3 |
| 1 4 0 | 1.3722 | 68.30 | 4 | 272.3 | 1.6 | 61.8 | 6.2 |
| 15 2 1 | 1.3509 | 69.53 | 8 | 243.1 | 2.5 | 67.6 | 14.5 |
| 8 3 2 | 1.3443 | 69.92 | 8 | 272.0 | 3.1 | 77.2 | 18.8 |

## Limits

Texture, absorption, anomalous scattering and diffuse scattering are left out. Each ordering is periodic, so lines that come only from its order would be weaker, broader or absent in a disordered sample.
